# Phonon polaritons: BaSrHgPbO4, polymorph F1

The nominal charges in BaSrHgPbO4 are Ba +2, Sr +2, Hg +2, Pb +2 and O -2.

The state of this polymorph that was run is F1-1.

The modes are from r²SCAN+rVV10, and the response to a field from r²SCAN, in our DFT code.

Light and a polar vibration of the same frequency mix into a phonon polariton. Its wave vector is k = 2πν√ε(ν), where ε(ν) is ε∞ plus each mode's S/(ν₀² − ν²). The strengths S follow from the Born charges and the modes, and are printed in the log of the infrared spectrum.

With ε∞ of 4.124, 4.542 and 4.728 along x, y and z, and without damping, these give the following. A dash marks a negative permittivity, at which no wave travels. Only the diagonal is used, which is approximate in a crystal of this low symmetry.

| cm⁻¹ | ε xx | ε yy | ε zz | k/2π along x, y, z's fields (cm⁻¹) |
| --- | --- | --- | --- | --- |
| 10.4 | 9.13 | 14.12 | 10.97 | 31 39 34 |
| 20.4 | 9.17 | 14.21 | 11.12 | 62 77 68 |
| 30.4 | 9.25 | 14.38 | 11.50 | 92 115 103 |
| 40.4 | 9.48 | 14.72 | 13.30 | 124 155 147 |
| 50.4 | 9.33 | 16.54 | 10.23 | 154 205 161 |
| 60.4 | 9.79 | 13.76 | 12.82 | 189 224 216 |
| 70.4 | 9.42 | 14.66 | 8.72 | 216 270 208 |
| 80.4 | 10.56 | 15.58 | 11.60 | 261 317 274 |
| 90.4 | 6.17 | 13.81 | 7.80 | 225 336 252 |
| 100.4 | 8.95 | 13.88 | 11.35 | 300 374 338 |
| 110.4 | 9.55 | 15.85 | 13.36 | 341 440 404 |
| 120.4 | 10.43 | 16.64 | 23.23 | 389 491 580 |
| 130.4 | 9.98 | 17.50 | 10.42 | 412 546 421 |
| 140.4 | 10.56 | 18.52 | 17.14 | 456 604 581 |
| 150.4 | 11.55 | 19.78 | 58.32 | 511 669 1149 |
| 160.4 | 11.49 | 21.37 | -6.32 | 544 741 – |
| 170.4 | 13.25 | 23.46 | 6.56 | 620 825 436 |
| 180.4 | 11.91 | 26.33 | 1.50 | 623 926 221 |
| 190.4 | 13.49 | 30.49 | 4.70 | 699 1051 413 |
| 200.4 | 15.13 | 37.09 | 6.13 | 779 1220 496 |
| 210.4 | 17.49 | 49.40 | 7.19 | 880 1479 564 |
| 220.4 | 21.80 | 96.49 | 8.23 | 1029 2165 632 |
| 230.4 | 39.68 | 141.68 | 9.94 | 1451 2742 726 |
| 240.4 | 18.56 | -330.85 | 10.40 | 1036 – 775 |
| 250.4 | 48.01 | -71.33 | 14.79 | 1735 – 963 |
| 260.4 | -375.88 | -36.81 | -26.81 | – – – |
| 270.4 | -35.99 | -21.59 | -7.02 | – – – |
| 280.4 | -14.15 | -35.98 | 2.28 | – – 423 |
| 290.4 | -6.55 | -15.76 | 4.64 | – – 625 |
| 300.4 | -2.03 | -11.45 | 5.93 | – – 732 |
| 310.4 | 1.98 | -8.79 | 6.90 | 437 – 816 |
| 320.4 | 8.39 | -6.88 | 7.81 | 928 – 895 |
| 330.4 | 66.73 | -5.42 | 8.83 | 2699 – 982 |
| 340.4 | -16.48 | -4.27 | 10.20 | – – 1087 |
| 350.4 | -7.07 | -3.34 | 12.54 | – – 1241 |
| 360.4 | -3.98 | -2.57 | 18.62 | – – 1555 |
| 370.4 | -0.94 | -1.92 | 153.96 | – – 4596 |
| 380.4 | -1.62 | -1.36 | -7.55 | – – – |
| 390.4 | -0.80 | -0.89 | 0.35 | – – 230 |
| 400.4 | -0.20 | -0.47 | 3.03 | – – 697 |
| 410.4 | 0.27 | -0.11 | 4.53 | 213 – 873 |
| 420.4 | 0.65 | 0.22 | 5.59 | 339 196 994 |
| 430.4 | 0.97 | 0.50 | 6.50 | 425 305 1097 |
| 440.4 | 1.25 | 0.76 | 7.37 | 492 384 1195 |
| 450.4 | 1.49 | 0.99 | 8.29 | 550 448 1297 |
| 460.4 | 1.71 | 1.20 | 9.40 | 602 504 1411 |
| 470.4 | 1.91 | 1.39 | 10.84 | 650 554 1549 |
| 480.4 | 2.11 | 1.56 | 12.97 | 697 600 1730 |
| 490.4 | 2.31 | 1.72 | 16.74 | 746 643 2006 |
| 500.4 | 2.61 | 1.86 | 25.90 | 809 683 2547 |
| 510.4 | 4.02 | 2.00 | 95.85 | 1023 721 4997 |
| 520.4 | 1.79 | 2.12 | -30.55 | 697 757 – |
| 530.4 | 2.31 | 2.23 | -8.29 | 806 792 – |
| 540.4 | 2.53 | 2.34 | -1.66 | 860 826 – |
| 550.4 | 2.73 | 2.43 | 2.97 | 910 859 948 |
| 560.4 | 3.19 | 2.53 | 14.09 | 1000 891 2103 |
| 570.4 | 2.42 | 2.61 | -8.70 | 887 922 – |
| 580.4 | 2.80 | 2.69 | 0.21 | 972 952 265 |
| 590.4 | 3.04 | 2.76 | 4.60 | 1030 982 1266 |
| 600.4 | 3.62 | 2.83 | 15.34 | 1143 1011 2352 |
| 610.4 | 1.52 | 2.90 | -26.44 | 752 1039 – |
| 620.4 | 2.58 | 2.96 | -6.38 | 996 1067 – |
| 630.4 | 2.79 | 3.02 | -2.93 | 1052 1095 – |
| 640.4 | 2.90 | 3.07 | -1.36 | 1090 1123 – |
| 650.4 | 2.98 | 3.13 | -0.42 | 1122 1150 – |
| 660.4 | 3.04 | 3.17 | 0.22 | 1151 1177 312 |
| 670.4 | 3.09 | 3.22 | 0.71 | 1179 1203 564 |
| 680.4 | 3.14 | 3.26 | 1.09 | 1205 1229 709 |
| 690.4 | 3.18 | 3.31 | 1.39 | 1231 1255 815 |
| 700.4 | 3.22 | 3.35 | 1.65 | 1256 1281 900 |
| 710.4 | 3.25 | 3.38 | 1.87 | 1281 1307 972 |
| 720.4 | 3.28 | 3.42 | 2.06 | 1306 1332 1034 |
| 730.4 | 3.31 | 3.45 | 2.22 | 1330 1357 1089 |
| 740.4 | 3.34 | 3.49 | 2.37 | 1354 1382 1140 |
| 750.4 | 3.37 | 3.52 | 2.50 | 1377 1407 1187 |
| 760.4 | 3.39 | 3.55 | 2.62 | 1401 1432 1231 |
| 770.4 | 3.42 | 3.57 | 2.73 | 1424 1457 1272 |
| 780.4 | 3.44 | 3.60 | 2.82 | 1447 1481 1311 |
| 790.4 | 3.46 | 3.63 | 2.91 | 1470 1505 1348 |
| 800.4 | 3.48 | 3.65 | 2.99 | 1493 1530 1384 |
| 810.4 | 3.50 | 3.68 | 3.07 | 1516 1554 1419 |
| 820.4 | 3.52 | 3.70 | 3.13 | 1538 1578 1453 |

Where some of the whole tensor's principal values are negative and others positive the crystal is hyperbolic, and guides light on cones. These are the ranges over which the number of negative values stays the same, leaving out those narrower than 3 cm⁻¹:

| From (cm⁻¹) | To (cm⁻¹) | Signs |
| --- | --- | --- |
| 153 | 165 | one principal value negative |
| 174 | 179 | one principal value negative |
| 234 | 237 | one principal value negative |
| 237 | 259 | one principal value negative |
| 260 | 266 | two negative |
| 266 | 275 | all three negative |
| 279 | 307 | two negative |
| 307 | 332 | one principal value negative |
| 332 | 371 | two negative |
| 371 | 389 | all three negative |
| 389 | 407 | two negative |
| 407 | 413 | one principal value negative |
| 513 | 544 | one principal value negative |
| 565 | 580 | one principal value negative |
| 607 | 658 | one principal value negative |

A flat face binds a surface polariton near where ε rises through −1, and a small sphere resonates where it rises through −2. Taking each axis as if it were isotropic, and leaving out crossings that lie within 1 cm⁻¹ of a mode with strength along that axis:

| Axis | ε = −1 (cm⁻¹) | ε = −2 (cm⁻¹) |
| --- | --- | --- |
| x | 236, 303, 388, 515, 608 | 236, 300, 369, 377, 514, 608 |
| y | 277, 388 | 277, 369 |
| z | 125, 164, 178, 262, 274, 387, 542, 578, 644 | 125, 163, 177, 261, 273, 386, 540, 576, 636 |

With a break of under 0.5 cm⁻¹ taken as none, the widest band in which ε is under −1 is 332.3–370.4 cm⁻¹ along x, 279.0–387.9 cm⁻¹ along y and 606.7–643.8 cm⁻¹ along z. Such a band can end within 1 cm⁻¹ of a mode, and so at a crossing that the table leaves out.

Along x the end at 370.4 cm⁻¹ is only a weak mode's break. With breaks of under 2 cm⁻¹ passed over, as a little damping would close them, the band goes on to 387.5 cm⁻¹.

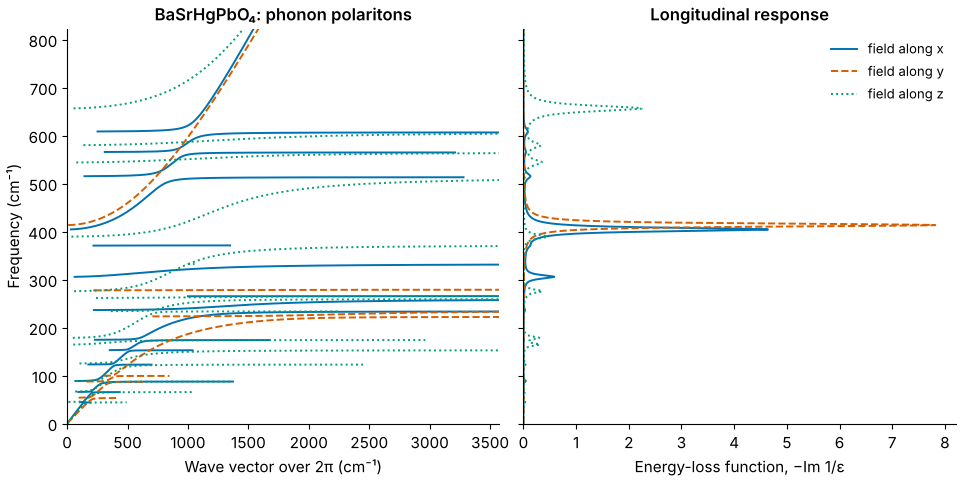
Left: the dispersion of light in polymorph F1 of BaSrHgPbO4, without damping, for a field along each Cartesian axis. No wave travels where a curve is missing. Right: the energy-loss function with the assumed widths, which peaks at the longitudinal frequencies.

The widest ranges over which it is hyperbolic without a break, on a grid with steps of 0.14 cm⁻¹, are 275–371, 607–658 and 513–544 cm⁻¹.
